# The orderings of Na4Li4In5Cu5P6 on framework F1

The nominal charges in Na4Li4In5Cu5P6 are Na +1, Li +1, In +1, Cu +1 and P -3. This lists ways in which its elements can be arranged on one framework, each relaxed, atoms and cell together. These energies come from a learned interatomic potential, not from DFT, and are for static structures at zero pressure.

Framework F1 was taken from state S5. In its cell of 48 atoms, Li, Na, Cu and In share sites, which gives 17376729335674909200 arrangements. With the shared sites taken as alike it has space group Pm, and 2 symmetry operations map the cell on itself. 3711 distinct ones were relaxed. A lattice cluster expansion proposed most of them, by importance sampling, but every energy is the potential's own. In 3133 the atoms left the framework as they relaxed. Most random orderings don't keep this framework.

The mean cell, in Å and degrees: a 4.047, b 14.200, c 15.020, α 90.3, β 90.0, γ 90.0
Its other atoms, in fractional coordinates:
P 0.000 0.990 0.895
P 0.500 0.210 0.798
P 0.000 0.457 0.683
P 0.500 0.278 0.512
P 0.000 0.077 0.383
P 0.500 0.369 0.057
P 0.000 0.585 0.945
P 0.500 0.756 0.783
P 0.000 0.974 0.642
P 0.500 0.725 0.520
P 0.000 0.511 0.396
P 0.500 0.821 0.074
The shared sites:
1 0.000 0.299 0.053
2 0.500 0.240 0.955
3 0.500 0.186 0.363
4 0.500 0.551 0.056
5 0.000 0.161 0.873
6 0.000 0.377 0.874
7 0.000 0.150 0.704
8 0.500 0.343 0.680
9 0.500 0.031 0.782
10 0.500 0.072 0.537
11 0.000 0.210 0.474
12 0.000 0.381 0.529
13 0.500 0.003 0.136
14 0.500 0.255 0.196
15 0.000 0.132 0.235
16 0.500 0.978 0.322
17 0.000 0.120 0.051
18 0.000 0.436 0.194
19 0.000 0.895 0.022
20 0.500 0.878 0.910
21 0.500 0.703 0.944
22 0.500 0.050 0.956
23 0.000 0.707 0.844
24 0.000 0.872 0.780
25 0.000 0.667 0.656
26 0.500 0.860 0.640
27 0.500 0.549 0.802
28 0.500 0.528 0.542
29 0.000 0.672 0.457
30 0.000 0.884 0.471
31 0.000 0.635 0.269
32 0.500 0.769 0.350
33 0.500 0.694 0.175
34 0.500 0.396 0.360
35 0.000 0.711 0.065
36 0.000 0.852 0.211

Each line gives the elements on the shared sites in that order, the space group before relaxing if it isn't P1, the number of arrangements that symmetry makes the same as this one, the relaxed volume in Å³/atom, and the energy in meV per atom above the lowest state of Na4Li4In5Cu5P6 that the search found. These are the 100 lowest of the 3711, in no order.

Cu Cu Li In Cu Na Cu In Li Na Li Li In In Cu In In Na Cu Li Li Cu Cu Li Na In Na Na Cu Na In In Cu In Li Na, Pm, ×1, 18.02, +13.9
Cu Cu Li In Cu Na Na In Li Na Cu Li In In Cu Cu In Na Cu Li Li Cu Cu Li Na In Na Na Cu Na In In In In Li Li, Pm, ×1, 18.22, +11.2
Cu Cu Li In Li Na Li In Li Na Cu Li In In Cu In In Na Li Cu Cu Cu Cu Li Na In Na Na Cu Na In In Cu In Li Na, Pm, ×1, 18.04, +13.9
Cu Cu Li In Cu Na Li In Li Na Cu Li In In Cu In In Na Li Li Li Cu Cu Cu Na In Na Na Cu Na In In Cu In Li Na, Pm, ×1, 17.97, +7.8
Cu Cu Cu In Cu Na Li In Li Na Cu Li In In Li In In Na Cu Li Li Cu Cu Li Na In Na Na Cu Na In In Cu In Li Na, Pm, ×1, 18.03, +12.7
Cu Cu Li In Cu Na Li In Li Na Cu Li In In Cu In In Na Cu Li Cu Cu Li Li Na In Na Na Cu Na In In Cu In Li Na, Pm, ×1, 17.97, +12.7
Cu Cu Li In Cu Na Li In Li Na Cu Li In In Cu In In Na Cu Cu Li Li Cu Li Na In Na Na Cu Na In In Cu In Li Na, Pm, ×1, 17.94, +9.7
Cu Cu Li In Cu Na Na In Li Na Cu Li In In Cu In In Na Li Li Li Cu Cu Li Na In Na Na Cu Na In In Cu In Cu Li, Pm, ×1, 18.00, +3.9
Cu Cu Li In Cu Na Li In Li Na Cu Li In In Li In In Na Li Li Li Cu Cu Cu Na In Na Na Cu Na In In Cu In Cu Na, Pm, ×1, 18.04, +11.8
Cu Cu Li In Cu Na Li In Li Na Li Li In In Cu In In Na Cu Li Li Cu Cu Cu Na In Na Na Cu Na In In Cu In Li Na, Pm, ×1, 17.99, +10.3
Cu Cu Li Cu Cu Na Li In Li Na Cu Li In In Li In In Na Cu Cu Li Cu Cu Li Na In Na Na Cu Na In In In In Li Na, Pm, ×1, 18.16, +12.2
Cu Li Li In Cu Na Li In Li Na Cu Li In In Cu In In Na Cu Li Li Cu Cu Li Na In Na Na Cu Na In In Cu In Cu Na, Pm, ×1, 18.00, +9.7
Cu Cu Li In Cu Na Li In Na Na Cu Li In In Cu In In Na Cu Li Li Cu Cu Li Na In Na Na Cu Na In In Cu In Li Li, Pm, ×1, 18.01, +4.4
Cu Cu Cu In Li Na Li In Li Na Cu Li In In Cu In In Na Cu Li Li Cu Cu Li Na In Na Na Cu Na In In Cu In Li Na, Pm, ×1, 18.02, +13.0
Cu Cu Li In Cu Na Li In Li Na Cu Li In In Cu In In Na Cu Li Li Cu Cu Li Na In Na Na Li Na In In Cu In Cu Na, Pm, ×1, 18.02, +8.7
Cu Cu Cu In Cu Na Li In Li Na Cu Li In In Cu In In Na Li Li Li Cu Cu Li Na In Na Na Cu Na In In Cu In Li Na, Pm, ×1, 18.03, +12.7
Cu Cu Li In Cu Na Li In Li Na Cu Li In In Li In In Na Cu Li Li Cu Cu Cu Na In Na Na Cu Na In In Cu In Li Na, Pm, ×1, 18.02, +7.8
Cu In Li In Cu Na Li In Li Na Cu Li Cu In Cu In In Na Cu Li Li Cu Cu Li Na In Na Na Cu Na In In Cu In Li Na, Pm, ×1, 18.13, +13.4
Cu Cu Li In Cu Na Na In Li Na Cu Cu In In Cu In In Na Cu Li Li Cu Cu Li Na In Na Na Li Li In In Cu In Li Na, Pm, ×1, 18.14, +13.1
Cu Cu Li In Cu Na Na In Li Na Cu Li In In Cu In In Na Cu Li Li Cu Cu Li Na In Na Na Cu Na In In Cu In Li Li, Pm, ×1, 17.97, 0.0
Cu Li Li In Cu Na Li In Cu Na Cu Li In In Cu In In Na Cu Li Li Cu Cu Li Na In Na Na Cu Na In In Cu In Li Na, Pm, ×1, 18.35, +10.7, left the framework
Cu Cu Cu In Cu Na Li In Li Na Li Li In In Cu In In Na Cu Li Li Cu Cu Li Na In Na Na Cu Na In In Cu In Li Na, Pm, ×1, 18.10, +13.4
Cu Cu Li In Li Na Li In Li Na Cu Li In In Cu In In Na Cu Li Li Cu Cu Cu Na In Na Na Cu Na In In Cu In Li Na, Pm, ×1, 17.96, +8.4
Cu Cu Li In Cu Na Na In Li Na Cu Li In In Li In In Na Cu Li Li Cu Cu Li Na In Na Na Cu Na In In Cu In Cu Li, Pm, ×1, 18.02, +5.7
Cu Cu Li In Cu Na Cu In Li Na Cu Li In In Li In In Na Cu Li Li Cu Cu Li Na In Na Na Cu Na In In Cu In Li Na, Pm, ×1, 18.06, +11.9
Cu Cu Li In Cu Na Na In Li Li Cu Li In In Cu In In Na Cu Li Li Cu Cu Li Na In Na Na Cu Na In In Cu In Li Na, Pm, ×1, 17.95, +3.9
Cu Cu Li In Cu Na Li In Cu Na Cu Li In In Li In In Na Cu Li Li Cu Cu Li Na In Na Na Cu Na In In Cu In Li Na, Pm, ×1, 18.14, +12.2
Cu Cu Li In Cu Na Li In Na Na Cu Li In In Li In In Li Cu Cu Li Cu Cu Li Na In Na Na Cu Na In In Cu In Li Na, Pm, ×1, 18.04, +14.8
Cu Cu Li In Cu Na Li In Li Na Cu Li In In Cu In In Na Cu Li Cu Li Cu Li Na In Na Na Cu Na In In Cu In Li Na, Pm, ×1, 17.96, +12.8
Cu Li Li In Li Na Li In Li Na Cu Li In In Cu In In Na Cu Cu Cu Cu Cu Li Na In Na Na Cu Na In In Cu In Li Na, Pm, ×1, 18.03, +13.8
Cu Cu Li In Li Na Li In Li Na Cu Li In In Cu In In Na Cu Cu Cu Cu Cu Li Na In Na Na Li Na In In Cu In Li Na, Pm, ×1, 18.03, +14.5
Cu Cu Li In Cu Na Na In Li Na Li Li In In Cu In In Na Cu Cu Li Cu Cu Li Na In Na Na Cu Li Cu In In In Li Na, Pm, ×1, 18.05, +9.2
Cu Cu Li In Cu Na Na In Li Na Cu Li In In Cu In In Na Cu Li Li Cu Cu Li Na In Na Li Cu Na In In Cu In Li Na, Pm, ×1, 18.01, +3.1
Cu Cu Li In Li Na Na In Li Na Cu Li In In Cu In In Na Cu Li Cu Cu Cu Li Na In Na Na Cu Li In In Cu In Li Na, Pm, ×1, 18.01, +9.8
Cu Cu Li In Cu Na Li In Li Na Li Li In In Cu In In Na Cu Li Li Cu Cu Li Na In Na Na Cu Na In In Cu In Cu Na, Pm, ×1, 18.02, +10.9
Cu Cu Li In Cu Na Li In Li Na Cu Li In In Cu Cu In Na Cu Li Li Cu Cu Li Na In Na Na Cu Na In In In In Li Na, Pm, ×1, 18.29, +11.6
Cu Cu Li Cu Cu Na Li In Li Na Cu Li In In In In In Na Cu Li Li Cu Cu Li Na In Na Na Cu Na In In Cu In Li Na, Pm, ×1, 18.22, +4.7, left the framework
Cu Cu Li In Cu Na Li In Li Na Cu Li In In Cu In In Na Cu Li Li Cu Cu Cu Na In Na Na Li Na In In Cu In Li Na, Pm, ×1, 18.00, +8.0
Cu Li Li In Cu Na Cu In Li Na Cu Li In In Cu In In Na Cu Li Li Cu Cu Li Na In Na Na Cu Na In In Cu In Li Na, Pm, ×1, 18.01, +13.8
Cu Cu Li In Cu Na Na In Li Na Li Li In In Cu In In Na Cu Li Cu Cu Cu Li Li In Na Na Cu Na In In Cu In Li Na, Pm, ×1, 17.96, +14.4
Cu Cu Li In Cu Na Li In Li Na Cu Li In In Cu In In Na Cu Cu Li Cu Li Li Na In Na Na Cu Na In In Cu In Li Na, Pm, ×1, 17.95, +9.6
Cu Cu Li In Cu Na Li In Li Na Cu Li In In Cu In In Na Li Li Li Cu Cu Li Na In Na Na Cu Na In In Cu In Cu Na, Pm, ×1, 18.00, +7.0
Cu Cu Na In Cu Na Li In Li Na Cu Li In In Cu In In Na Cu Li Li Cu Cu Li Na In Na Li Cu Na In In Cu In Li Na, Pm, ×1, 18.17, +14.3
Cu Cu Li In Li Na Na In Li Na Cu Cu In In Cu In In Na Cu Li Li Cu Cu Li Na In Na Na Cu Li In In Cu In Li Na, Pm, ×1, 18.11, +13.7
Cu Li Cu In Cu Na Li In Li Na Cu Li In In Cu In In Na Cu Li Li Cu Cu Li Na In Na Na Cu Na In In Cu In Li Na, Pm, ×1, 18.03, +13.3
Cu Cu Cu In Cu Na Li In Li Na Cu Li In In Cu In In Na Cu Li Li Cu Cu Li Na In Na Na Li Na In In Cu In Li Na, Pm, ×1, 18.03, +13.0
Cu Cu Li In Li Na Li In Li Na Cu Li In In Cu In In Na Cu Li Li Cu Cu Li Na In Na Na Cu Na In In Cu In Cu Na, Pm, ×1, 17.99, +8.8
Cu Cu Li In Cu Na Li In Li Na Cu Li In In Cu In In Na Cu Li Li Cu Cu Li Na In Na Na Cu Na In In Cu In Li Na, Pm, ×1, 17.98, +3.0
Cu Cu Li In Cu Na Li In Li Na Cu Li In In Li In In Na Cu Li Li Cu Cu Li Na In Na Na Cu Na In In Cu In Cu Na, Pm, ×1, 18.04, +8.9
Cu Cu Li In Cu Na Li In Na Na Cu Li In In Cu In In Na Li Li Li Cu Cu Cu Na In Na Na Cu Na In In Cu In Li Li, Pm, ×1, 18.00, +10.2
Cu In Li Cu Cu Na Na In Li Na Cu Li In In Cu In In Li Cu Li Li Cu Cu Li Na In Na Na Cu Na In In Cu In Li Na, Pm, ×1, 18.34, +10.6, left the framework
Cu Cu Li In Li Na Li In Li Na Cu Li In In Cu In In Na Cu Cu Li Cu Cu Li Na In Na Na Cu Na In In Cu In Li Na, Pm, ×1, 17.99, +7.8
Cu Cu Cu In Li Na Na In Li Na Cu Li In In Cu In In Na Li Cu Li Cu Cu Li Na In Na Na Cu Na In In Cu In Li Li, Pm, ×1, 18.02, +15.0
Cu Cu Li In Cu Na Na In Li Na Cu Li In In Cu In In Li Cu Li Li Cu Cu Li Na In Na Na Cu Na In In Cu In Li Na, Pm, ×1, 17.94, +4.4
Cu Cu Cu In Li Na Na In Li Na Cu Li In In Cu In In Na Cu Li Li Cu Cu Li Na In Na Na Cu Li In In Cu In Li Na, Pm, ×1, 18.00, +12.8
Cu Cu Li In Li Na Na In Li Na Cu Li In In Cu In In Li Cu Li Li Cu Cu Li Na In Na Na Cu Na In In Cu In Cu Na, Pm, ×1, 17.96, +10.4
Cu Cu Li In Cu Na Li In Li Na Cu Li In In Cu In In Na Li Cu Cu Li Cu Li Na In Na Na Cu Na In In Cu In Li Na, Pm, ×1, 18.02, +14.9
Cu In Li Cu Cu Na Li In Li Na Cu Li In In Cu In In Na Cu Li Li Cu Cu Li Na In Na Na Cu Na In In Cu In Li Na, Pm, ×1, 18.27, +13.7, left the framework
Cu Cu Li In Cu Na Li In Li Na Cu Li In In Li In In Na Cu Cu Li Cu Cu Li Na In Na Na Cu Na In In Cu In Li Na, Pm, ×1, 18.03, +7.9
In Cu Li In Cu Na Li In Li Na Cu Li In In Cu In Cu Na Cu Li Li Cu Cu Li Na In Na Na Cu Na In In Cu In Li Na, Pm, ×1, 18.06, +10.8
Cu Cu Li In Cu Na Na In Li Na Cu Li In In Cu In In Na Li Li Cu Cu Cu Li Na In Na Na Cu Na In In Cu In Li Li, Pm, ×1, 18.00, +6.7
Cu Cu Li In Cu Na Li In Li Na Cu Li In In Cu In In Na Cu Li Li Li Cu Cu Na In Na Na Cu Na In In Cu In Li Na, Pm, ×1, 17.95, +11.0
Cu Cu Li In Cu Na Li In Li Li Cu Na In In Cu In In Na Cu Li Li Cu Cu Li Na In Na Na Cu Na In In Cu In Li Na, Pm, ×1, 18.20, +12.9
Cu Cu Li In Cu Na Li In Li Na Cu Li In In Cu In In Na Cu Li Cu Cu Cu Li Na In Na Na Li Na In In Cu In Li Na, Pm, ×1, 18.02, +10.1
Cu Cu Li In Cu Na Na In Li Na Cu Li In In Cu In In Li Cu Li Cu Li Cu Li Na In Na Na Cu Na In In Cu In Li Na, Pm, ×1, 17.92, +14.2
Cu Cu Cu In Cu Na Na In Li Na Li Li In In Cu In In Na Cu Li Li Cu Cu Li Na In Na Na Cu Li In In Cu In Li Na, Pm, ×1, 18.08, +10.3
Cu Cu Li In Cu Na Li In Li Na Li Li In In Cu In In Na Cu Cu Li Cu Cu Li Na In Na Na Cu Na In In Cu In Li Na, Pm, ×1, 18.00, +9.9
Cu Li Li In Cu Na Li In Li Na Cu Li In In Cu In In Na Cu Li Cu Cu Cu Li Na In Na Na Cu Na In In Cu In Li Na, Pm, ×1, 18.00, +10.7
Cu Li Li In Cu Na Na In Li Na Cu Li In In Cu In In Na Cu Cu Li Cu Cu Li Na In Na Na Cu Na In In Cu In Li Li, Pm, ×1, 17.97, +6.0
Cu Li Li In Cu Na Li In Li Na Cu Cu In In Cu In In Na Cu Li Li Cu Cu Li Na In Na Na Cu Na In In Cu In Li Na, Pm, ×1, 18.11, +14.1
Cu Li Li In Cu Na Li In Li Na Cu Li In In Cu In In Na Li Cu Li Cu Cu Li Na In Na Na Cu Na Cu In In In Cu Na, Pm, ×1, 18.11, +11.3
Cu Cu Li In Cu Na Li In Li Na Cu Li In In Cu In In Na Li Cu Li Cu Cu Li Na In Na Na Cu Na In In Cu In Li Na, Pm, ×1, 17.97, +7.5
Cu Cu Li In Cu Na Cu In Li Na Cu Li In In Cu In In Na Cu Li Li Li Cu Li Na In Na Na Cu Na In In Cu In Li Na, Pm, ×1, 17.98, +14.9
Cu Cu Li In Cu Na Li In Li Na Cu Li In In Cu In In Na Cu Li Li Cu Li Li Na In Na Na Cu Na In In Cu In Cu Na, Pm, ×1, 17.99, +11.4
Cu Cu Li In Cu Na Li In Li Na Cu Cu In In Cu In In Na Cu Li Li Cu Cu Li Na In Na Na Li Na In In Cu In Li Na, Pm, ×1, 18.14, +13.7
Cu Cu Li In Cu Na Li In Li Na Cu Li In In Li In In Na Cu Li Cu Cu Cu Li Na In Na Na Cu Na In In Cu In Li Na, Pm, ×1, 18.04, +10.3
Cu Cu Li In Cu Na Li In Cu Na Cu Li In In Cu In In Na Cu Li Li Li Cu Li Na In Na Na Cu Na In In Cu In Li Na, Pm, ×1, 18.37, +8.2, left the framework
Cu In Li In Cu Na Li In Li Na Cu Li In In Cu In Cu Na Cu Li Li Cu Cu Li Na In Na Na Cu Na In In Cu In Li Na, Pm, ×1, 17.99, +8.5
Cu Cu Li In Cu Na Na In Li Na Cu Li In In Cu In In Na Cu Li Li Cu Cu Li Li In Na Na Cu Na In In Cu In Li Na, Pm, ×1, 17.95, +5.2
Cu In Cu In Cu Na Na In Li Na Li Li In In Cu In Cu Na Cu Li Li Cu Cu Li Na In Na Na Cu Na In In Cu In Li Li, Pm, ×1, 18.06, +9.5, left the framework
Cu Cu Li In Li Na Li In Li Na Cu Li In In Cu In In Na Cu Li Cu Cu Cu Li Na In Na Na Cu Na In In Cu In Li Na, Pm, ×1, 18.00, +10.1
Cu Cu Li In Cu Na Li In Li Na Cu Cu In In Li In In Na Cu Li Li Cu Cu Li Na In Na Na Cu Na In In Cu In Li Na, Pm, ×1, 18.16, +13.1
Cu Cu Li In Cu Na Li In Li Na Li Li In In Cu In In Na Cu Cu Li Cu Cu Li Na In Na Na Li Na In In Cu In Cu Na, Pm, ×1, 18.04, +14.5
Cu In Li Cu Li Na Li In Cu Na Cu Li In In In In Cu Na Cu Li Li Cu Cu Li Na In Na Na Cu Na In In Cu In Li Na, Pm, ×1, 18.27, +10.9, left the framework
Cu Cu Li In Cu Na Li In Li Na Cu Na In In Cu In In Na Cu Li Li Cu Cu Li Na In Na Li Cu Na In In Cu In Li Na, Pm, ×1, 18.22, +13.1, left the framework
Cu Cu Li Cu Cu Na Li In Li Na Cu Li In In Cu In In Na Cu Li Li Cu Cu Li Na In Na Na Cu Na In In In In Li Na, Pm, ×1, 18.10, +7.6
Cu Cu Li In Cu Na Li In Li Na Cu Li In In In Cu In Na Cu Li Li Cu Cu Li Na In Na Na Cu Na In In Cu In Li Na, Pm, ×1, 18.01, +12.3
Cu Cu Li In Cu Na Li In Li Na Li Cu In In Cu In In Na Cu Li Li Cu Cu Li Na In Na Na Cu Na In In Cu In Li Na, Pm, ×1, 18.09, +11.8
Cu In Li In Cu Na Li In Li Na Cu Li In In Cu In Cu Na Cu Li Cu Li Cu Li Na In Na Na Cu Na In In Cu In Li Na, Pm, ×1, 18.08, +14.7
Cu Cu Li In Cu Na Li In Li Na Cu Li In In Cu In In Na Li Li Cu Cu Cu Li Na In Na Na Cu Na In In Cu In Li Na, Pm, ×1, 18.01, +9.5
Cu Cu Li In Cu Na Na In Li Na Cu Cu In In Cu In In Na Cu Li Li Cu Cu Li Na In Na Na Li Na In In Cu In Li Li, Pm, ×1, 18.09, +11.7
Cu Cu Li In Cu Na Cu In Li Na Cu Li In In Cu In In Na Cu Li Li Cu Li Li Na In Na Na Cu Na In In Cu In Li Na, Pm, ×1, 18.01, +14.8
Cu Cu Li In Cu Na Li In In Na Cu Li In In Cu In In Na Cu Li Li Cu Cu Li Na Li Na Na Cu Na In In Cu In Li Na, Pm, ×1, 17.96, +14.9
Cu Cu Li In Cu Na Li In Li Na Cu Li In In Cu In In Na Cu Li Li Li Cu Li Na In Na Na Cu Na In In Cu In Cu Na, Pm, ×1, 17.97, +11.2
Cu Li Li In Li Na Li In Li Na Cu Li In In Cu In In Na Cu Cu Li Cu Cu Li Na In Na Na Cu Na In In Cu In Cu Na, Pm, ×1, 18.03, +12.6
Cu Cu Li In Cu Na Li In Li Na Cu Cu In In Cu In In Na Li Li Li Cu Cu Li Na In Na Na Cu Na In In Cu In Li Na, Pm, ×1, 18.11, +13.0
Cu Cu Li In Cu Na Li In Li Na Cu Li In In Cu In In Na Cu Cu Li Cu Cu Li Na In Na Na Li Na In In Cu In Li Na, Pm, ×1, 18.01, +7.7
Cu Cu Li In Cu Na Li In Li Na Cu Li Cu In In In In Na Cu Li Li Cu Cu Li Na In Na Na Cu Na In In Cu In Li Na, Pm, ×1, 18.00, +11.9
Cu Li Li In Cu Na Li In Li Na Cu Li In In Cu In In Na Cu Cu Li Cu Cu Li Na In Na Na Cu Na In In Cu In Li Na, Pm, ×1, 17.98, +8.1
Cu Cu Li In Cu Na Li In Li Na Li Li In In Cu In In Na Cu Li Cu Cu Cu Li Na In Na Na Cu Na In In Cu In Li Na, Pm, ×1, 18.01, +12.2

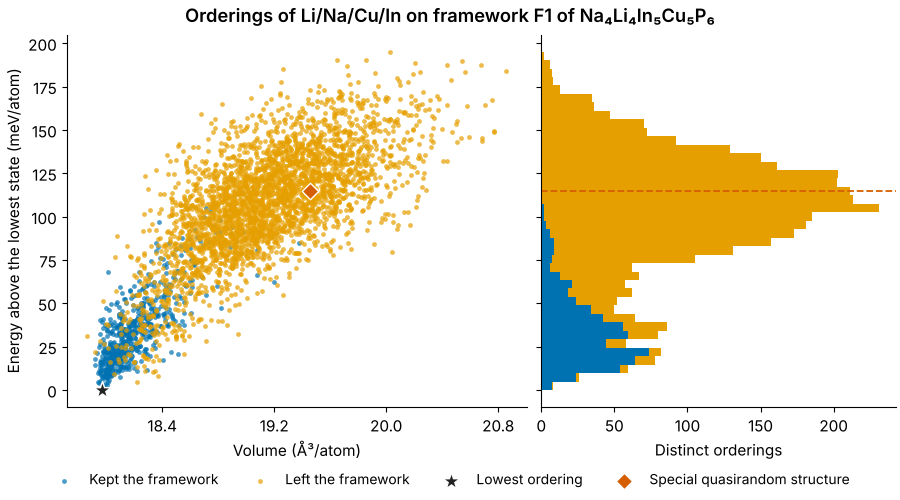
A sample of 3,711 orderings of Li/Na/Cu/In in the 48-atom cell of framework F1, weighted towards low energies, lies from 0.0 to +195.2 meV/atom once relaxed. The special quasirandom structure lies at +114.5. In 3,133 the atoms left the framework.
